# Polymorphs under pressure: Na5SbO, polymorph S1

DFT here is VASP in r²SCAN+rVV10.

The nominal charges in Na5SbO are Na +1, Sb -3 and O -2.

## The polymorphs of Na5SbO under pressure

Pressure favours the denser polymorph, since its free energy rises at a rate equal to its volume. All are counted from S1, which has the lowest free energy at 300 K among those calculated in DFT, though it need not have the lowest static energy. To first order, one that lies ΔF above it and differs in volume by ΔV overtakes it at P = −ΔF/ΔV, where one GPa times one Å³ is 6.2415 meV. The static energy ΔE gives a second estimate, without vibrations or the orderings' entropy.

No new runs are needed for this. A static energy is that of the polymorph's lowest state, as it was relaxed for the ranking in r²SCAN+rVV10, with no spin–orbit coupling, and a volume is the mean over its states by their shares at 300 K. The free energies are those of the polymorphs' ranking, which adds the learned potential's harmonic vibrations and the orderings' entropy to DFT's energies. A relaxation settles a volume only roughly, so a ΔV within a chosen 0.5%, here 0.106 Å³/atom, is taken to leave the crossing unresolved.

| polymorph | volume (Å³/atom) | ΔV (Å³/atom) | ΔF at 300 K (meV/atom) | static ΔE (meV/atom) | crossing at 300 K (GPa) | static crossing (GPa) |
| --- | --- | --- | --- | --- | --- | --- |
| S1 | 21.221 | 0.000 | 0.00 | 0.00 | — | — |
| S2 | 21.284 | +0.063 | +0.64 | +0.68 | unresolved | unresolved |
| S3 | 21.255 | +0.034 | +2.35 | +2.62 | unresolved | unresolved |
| S4 | 21.269 | +0.048 | +2.76 | +2.92 | unresolved | unresolved |
| S6 | 21.189 | -0.032 | +3.20 | +3.66 | unresolved | unresolved |
| S8 | 21.285 | +0.064 | +3.57 | +3.47 | unresolved | unresolved |
| S12 | 21.263 | +0.042 | +3.66 | +4.12 | unresolved | unresolved |
| S7 | 21.186 | -0.035 | +3.83 | +3.15 | unresolved | unresolved |
| S5 | 21.446 | +0.225 | +4.09 | +4.13 | none | none |
| S18 | 21.308 | +0.087 | +6.85 | +7.23 | unresolved | unresolved |
| S38 | 21.157 | -0.064 | +9.66 | +11.21 | unresolved | unresolved |
| S58 | 21.597 | +0.376 | +15.37 | +17.92 | none | none |
| S77 | 21.806 | +0.585 | +19.31 | +22.57 | none | none |
| S85 | 22.342 | +1.121 | +23.27 | +26.67 | none | none |
| S114 | 20.960 | -0.261 | +27.04 | +28.33 | above 5.5 | above 5.5 |
| S210 | 22.264 | +1.043 | +34.65 | +40.60 | none | none |
| S135 | 23.978 | +2.757 | +36.55 | +38.57 | none | none |

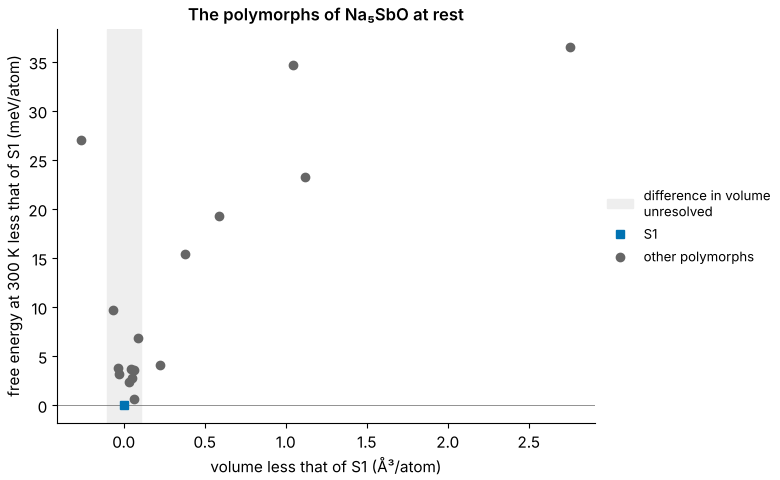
Each polymorph's free energy at 300 K against its static volume, both counted from those of S1. Pressure favours the points to the left.

First order neglects that two polymorphs may compress differently, so it holds only at a pressure that is small beside the bulk modulus. That of S1 is 27.5 GPa, and the order is followed to a fifth of it, 5.5 GPa. No polymorph that is more than 0.5% denser overtakes S1 at 300 K up to 5.5 GPa. Allowing for a volume that is up to 0.106 Å³/atom smaller than calculated, S2, S3, S6 and S7 might overtake S1 below 5.5 GPa.

### How far to trust it

The thermal terms are the learned potential's and harmonic, which is poor for a polymorph with soft modes, and nothing here measures their error. The volumes are static ones at rest, so thermal expansion is left out. Only polymorphs that were calculated in DFT are compared, so a denser one that is high at rest would be missed, and so would decomposition into other compounds.
